# Raman spectra of a single crystal: Ga3CoCl6, polymorph S1

The nominal charges in Ga3CoCl6 are Ga +1, Co +3 and Cl -1.

The modes are from r²SCAN+rVV10, and the response to a field from r²SCAN, in our DFT code.

A single crystal shows a mode's Raman tensor entry by entry. With the laser polarised along i and the analyser along j, a line's area goes as the square of the entry ij, summed over a degenerate mode's partners, times (ν₀ − ν)⁴ (n + 1)/ν, as in a powder. So turning the crystal sorts the lines by symmetry. The tensors are those calculated for the Raman spectrum, in the Cartesian axes of the relaxed cell, and are printed in its log.

The largest area is that of the mode at 312 cm⁻¹ (A) in the geometry zz, where the squared entry is 9.8881 Å⁴/amu. With that as 100, at 532 nm and 300 K, the areas are:

| cm⁻¹ | Symmetry | xx | yy | zz | yz | xz | xy |
| --- | --- | --- | --- | --- | --- | --- | --- |
| 82.9 | A | 2.4 | 2.4 | 1.5 | 0.0 | 0.0 | 0.0 |
| 98.2 | E | 0.3 | 0.3 | 0.0 | 3.3 | 3.3 | 0.3 |
| 109.5 | A | 0.1 | 0.1 | 17.4 | 0.0 | 0.0 | 0.0 |
| 123.9 | E | 7.6 | 7.6 | 0.0 | 4.7 | 4.7 | 7.6 |
| 137.1 | E | 2.0 | 2.0 | 0.0 | 0.4 | 0.4 | 2.0 |
| 141.6 | A | 31.0 | 31.0 | 3.4 | 0.0 | 0.0 | 0.0 |
| 151.3 | E | 17.2 | 17.2 | 0.0 | 9.1 | 9.1 | 17.2 |
| 165.6 | A | 1.5 | 1.5 | 1.5 | 0.0 | 0.0 | 0.0 |
| 207.4 | E | 8.2 | 8.2 | 0.0 | 13.4 | 13.4 | 8.2 |
| 216.4 | A | 26.8 | 26.8 | 50.9 | 0.0 | 0.0 | 0.0 |
| 222.8 | E | 6.2 | 6.2 | 0.0 | 10.0 | 10.0 | 6.2 |
| 229.4 | A | 29.6 | 29.6 | 0.1 | 0.0 | 0.0 | 0.0 |
| 266.3 | A | 54.0 | 54.0 | 55.1 | 0.0 | 0.0 | 0.0 |
| 275.5 | E | 5.0 | 5.0 | 0.0 | 4.4 | 4.4 | 5.0 |
| 286.7 | E | 3.7 | 3.7 | 0.0 | 19.9 | 19.9 | 3.7 |
| 311.5 | A | 46.0 | 46.0 | 100.0 | 0.0 | 0.0 | 0.0 |
| 318.3 | E | 0.2 | 0.2 | 0.0 | 1.6 | 1.6 | 0.2 |
| 340.5 | A | 5.1 | 5.1 | 5.2 | 0.0 | 0.0 | 0.0 |

The polar modes' values are for transverse waves, and a geometry that makes a longitudinal or an oblique wave would shift them.

The Raman tensors are static ones, which hold for a laser well below the crystal's electronic transitions. On its k-mesh, r²SCAN+rVV10 gives 2.06 eV for both the gap and the smallest direct gap. The r²SCAN run for the field gives a gap of 2.07 eV on its own mesh. HSE06 gives 3.59 eV, on the mesh of its run in a field. The laser's 2.33 eV lies within the range of these gaps, so the light may be absorbed, and the scattering may be resonant or nearly so.

These gaps are only a guide to where absorption starts, since semilocal functionals tend to make gaps too small, a k-mesh can miss the band edges, and excitons are left out. The modes' frequencies and symmetries don't depend on the laser, but the strengths are those of scattering far from resonance, and a spectrum measured with this laser may have different ones.

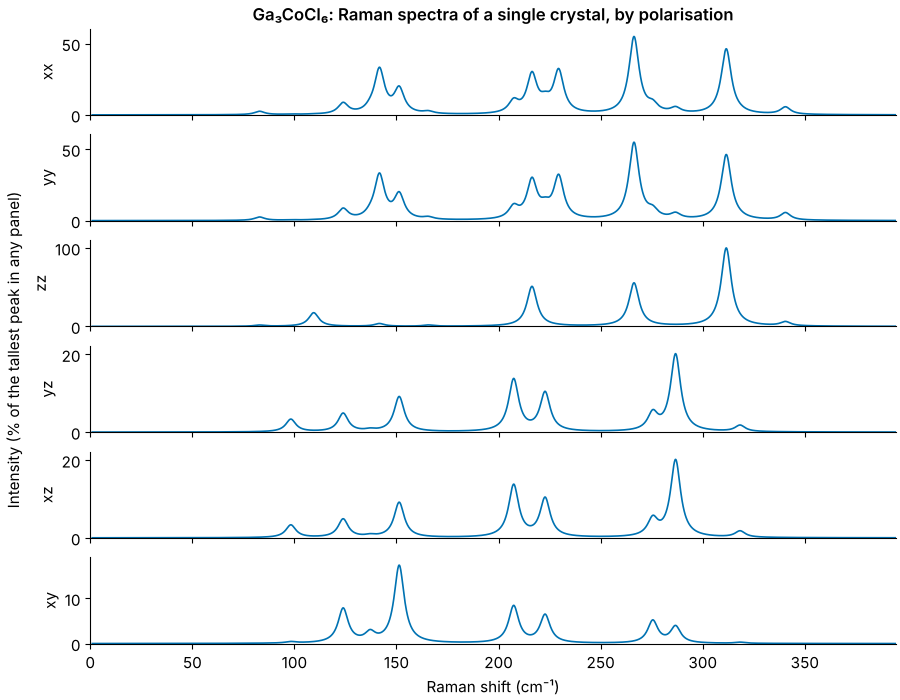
The Raman spectra of a single crystal of polymorph S1 of Ga3CoCl6 at 532 nm and 300 K, with resonance left out. Each panel's two letters are the Cartesian axes along which the incoming and the scattered light are polarised, and each has its own scale. Lines are drawn 6 cm⁻¹ wide.
